# Polymorphs under pressure: SrNb5Pt3, polymorph F1

SrNb5Pt3 is treated as an alloy, with no charges.

## The polymorphs of SrNb5Pt3 under pressure

Pressure favours the denser polymorph, since its free energy rises at a rate equal to its volume. All are counted from F1, which has the lowest free energy at 300 K among those calculated in DFT, though it need not have the lowest static energy. To first order, one that lies ΔF above it and differs in volume by ΔV overtakes it at P = −ΔF/ΔV, where one GPa times one Å³ is 6.2415 meV. The static energy ΔE gives a second estimate, without vibrations or the orderings' entropy.

No new runs are needed for this. A static energy is that of the polymorph's lowest state, as it was relaxed for the ranking in r²SCAN+rVV10, with no spin–orbit coupling, and a volume is the mean over its states by their shares at 300 K. The free energies are those of the polymorphs' ranking, which adds the learned potential's harmonic vibrations and the orderings' entropy to DFT's energies. A relaxation settles a volume only roughly, so a ΔV within a chosen 0.5%, here 0.093 Å³/atom, is taken to leave the crossing unresolved.

| polymorph | volume (Å³/atom) | ΔV (Å³/atom) | ΔF at 300 K (meV/atom) | static ΔE (meV/atom) | crossing at 300 K (GPa) | static crossing (GPa) |
| --- | --- | --- | --- | --- | --- | --- |
| F1 | 18.640 | 0.000 | 0.00 | 0.00 | — | — |
| F2 | 18.571 | -0.069 | +3.01 | +5.89 | unresolved | unresolved |
| S16 | 19.199 | +0.559 | +10.28 | +9.92 | none | none |

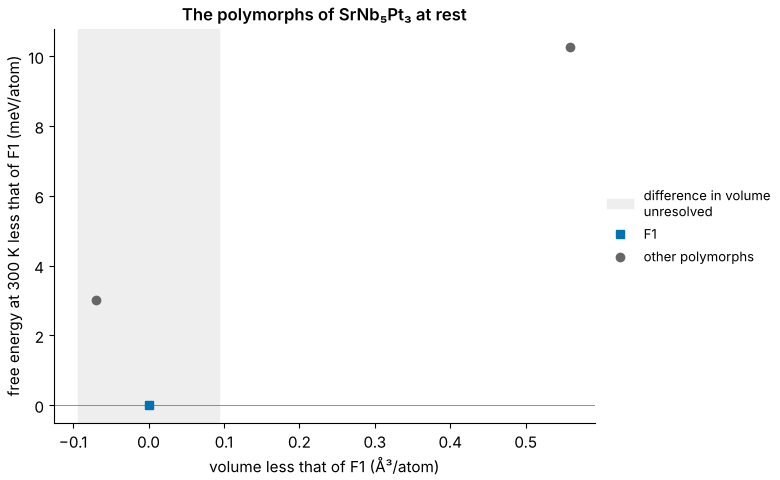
Each polymorph's free energy at 300 K against its static volume, both counted from those of F1. Pressure favours the points to the left.

First order neglects that two polymorphs may compress differently, so it holds only at a pressure that is small beside the bulk modulus. That of F1 is 150.5 GPa, and the order is followed to a fifth of it, 30.1 GPa. No polymorph that is more than 0.5% denser overtakes F1 at 300 K up to 30.1 GPa. Allowing for a volume that is up to 0.093 Å³/atom smaller than calculated, F2 might overtake F1 below 30.1 GPa.

### Beyond first order

F1 and F2 have equations of state, so each one's static enthalpy is its energy at rest plus the integral of V over P along its fitted Birch–Murnaghan curve. Their energies were calculated again for those runs, for their main orderings, with their own k-meshes and in r²SCAN+rVV10, so the differences need not be those of the first table. VASP's energies of the unstrained cells, in eV, are:

```
F1, 36 atoms
   1 F= -.12252476E+04 E0= -.12252476E+04  d E =0.000000E+00
F2, 36 atoms
   1 F= -.12250550E+04 E0= -.12250550E+04  d E =0.000000E+00
```

With the fits, they give:

| polymorph | energy relative to F1 (meV/atom) | volume (Å³/atom) | K (GPa) | K′ | fitted up to (GPa) |
| --- | --- | --- | --- | --- | --- |
| F1 | 0.00 | 18.643 | 150.5 ± 0.4 | 4.50 | 4.99 |
| F2 | +5.35 | 18.560 | 149.7 ± 1.3 | 5.07 | 4.98 |

In meV per atom, the integrals and the enthalpies are:

|  | 0 GPa | 0.25 GPa | 0.5 GPa | 1 GPa | 2 GPa | 3 GPa |
| --- | --- | --- | --- | --- | --- | --- |
| integral for F1 | 0.0 | 29.1 | 58.1 | 116.0 | 231.2 | 345.7 |
| integral for F2 | 0.0 | 28.9 | 57.8 | 115.5 | 230.2 | 344.2 |
| enthalpy of F2 relative to F1 | 5.3 | 5.2 | 5.1 | 4.8 | 4.3 | 3.8 |

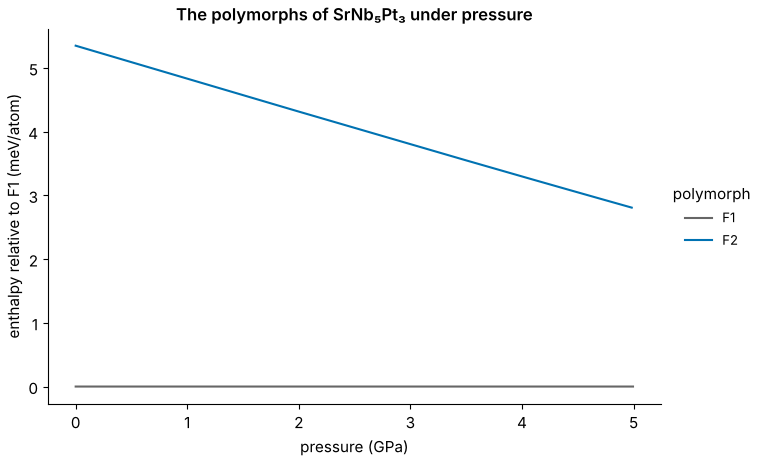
The static enthalpy of each polymorph that has an equation of state, relative to that of F1, up to the highest pressure that was fitted for both.

Without vibrations, F2 is above F1 at every pressure from 0 to 4.98 GPa. Its thermal term is its ΔF less the static difference between the two main orderings in the polymorphs' ranking, 3.01 − 5.89 = -2.88 meV per atom, which puts it at +2.47 at 300 K and no pressure. With that term held fixed, F2 falls below F1 at 4.84 GPa (± 1.99 for each meV/atom of error).

### How far to trust it

The thermal terms are the learned potential's and harmonic, which is poor for a polymorph with soft modes, and nothing here measures their error. The volumes are static ones at rest, so thermal expansion is left out. Only polymorphs that were calculated in DFT are compared, so a denser one that is high at rest would be missed, and so would decomposition into other compounds.
